# Inelastic neutron scattering: KRbAgSn3F9, polymorph S274

The nominal charges in KRbAgSn3F9 are K +1, Rb +1, Ag +1, Sn +2 and F -1.

The phonons here are calculated in the learned interatomic potential that was used for the structure search.

A neutron that creates a phonon loses that phonon's energy, so the scattering at each momentum transfer Q maps the spectrum. For one mode of angular frequency ω and eigenvector e, the strength is |Σ b·exp(−Q·U·Q/2)·(Q·e)/√m|²·(n + 1)·ħ/(2ω). Σ runs over the primitive cell's N atoms, b is the natural element's coherent scattering length in pymatgen's table, U the atom's mean square displacement, m its mass and n the mode's occupation. The dynamical matrix is taken at Q with the atoms' positions in its phases, so e already holds the phase factor through which the atoms interfere. S(Q, E) is the sum of the strengths in an energy bin, averaged over the directions of Q, and divided by N and by the bin's width. Modes under 0.1 THz are left out.

## Polymorph S274

The phonons are the learned potential's, from a supercell of 2370 atoms. In each of 40 shells of Q, 0.25 1/Å thick, 100 vectors were drawn at random. The table gives S(Q, E) in thousandths of fm² per meV and atom, averaged over ranges of Q in 1/Å. Empty rows are skipped. Below the optical modes the scattering comes from few of the vectors, and is the least sure. Warming fills the low modes, but its thermal factor also weakens every one-phonon line, so the warm spectrum can lie under the cold one at high energies.

| Energy (meV) | 20 K, Q 0 to 2 | 20 K, Q 2 to 4 | 20 K, Q 4 to 6 | 20 K, Q 6 to 8 | 20 K, Q 8 to 10 | 300 K, Q 2 to 10 |
| --- | --- | --- | --- | --- | --- | --- |
| 0.0 to 1.8 | 0.5 | 9.7 | 39.9 | 67.0 | 154.8 | 227.7 |
| 1.8 to 3.7 | 8.3 | 96.9 | 237.9 | 424.3 | 469.6 | 574.2 |
| 3.7 to 5.5 | 8.9 | 94.0 | 221.7 | 383.7 | 471.5 | 459.2 |
| 5.5 to 7.3 | 8.1 | 83.9 | 200.8 | 376.0 | 444.5 | 384.3 |
| 7.3 to 9.2 | 5.8 | 61.6 | 146.1 | 268.2 | 334.6 | 225.5 |
| 9.2 to 11.0 | 5.4 | 57.9 | 137.6 | 237.4 | 311.3 | 174.4 |
| 11.0 to 12.8 | 4.7 | 47.0 | 114.9 | 193.6 | 259.2 | 132.1 |
| 12.8 to 14.7 | 4.8 | 38.6 | 91.9 | 158.9 | 208.7 | 93.3 |
| 14.7 to 16.5 | 3.3 | 28.3 | 68.7 | 117.6 | 160.7 | 71.3 |
| 16.5 to 18.3 | 3.3 | 29.5 | 72.3 | 128.1 | 174.4 | 76.9 |
| 18.3 to 20.2 | 4.9 | 35.4 | 86.5 | 153.0 | 211.7 | 85.5 |
| 20.2 to 22.0 | 5.5 | 37.4 | 83.0 | 142.9 | 195.2 | 61.7 |
| 22.0 to 23.8 | 1.3 | 9.8 | 21.7 | 36.0 | 48.0 | 14.0 |
| 23.8 to 25.7 | 2.3 | 12.1 | 28.6 | 43.4 | 52.6 | 8.2 |
| 25.7 to 27.5 | 1.7 | 11.4 | 27.4 | 48.2 | 69.3 | 22.5 |
| 27.5 to 29.3 | 3.0 | 17.0 | 40.5 | 64.5 | 91.8 | 26.8 |
| 29.3 to 31.2 | 3.5 | 17.6 | 44.3 | 72.3 | 106.5 | 31.2 |
| 31.2 to 33.0 | 2.9 | 12.1 | 31.4 | 52.9 | 68.4 | 21.8 |
| 33.0 to 34.8 | 1.7 | 8.8 | 20.9 | 35.8 | 50.4 | 15.2 |
| 34.8 to 36.7 | 1.7 | 8.4 | 19.6 | 33.2 | 47.1 | 14.0 |
| 36.7 to 38.5 | 0.0 | 0.1 | 0.3 | 0.6 | 0.8 | 0.2 |
| 40.3 to 42.2 | 0.3 | 0.9 | 1.8 | 3.8 | 6.1 | 1.5 |
| 42.2 to 44.0 | 0.7 | 3.3 | 8.6 | 14.8 | 20.3 | 5.9 |
| 44.0 to 45.8 | 0.7 | 2.5 | 7.6 | 11.5 | 17.6 | 4.8 |
| 45.8 to 47.7 | 0.2 | 1.0 | 2.3 | 4.0 | 5.4 | 1.6 |
| 47.7 to 49.5 | 0.0 | 0.0 | 0.0 | 0.0 | 0.0 | 0.0 |
| 49.5 to 51.3 | 0.6 | 4.4 | 11.7 | 18.6 | 25.8 | 7.1 |
| 51.3 to 53.1 | 0.2 | 2.5 | 6.6 | 9.7 | 15.4 | 3.9 |
| 56.8 to 58.6 | 0.5 | 3.4 | 8.8 | 14.4 | 20.7 | 3.7 |
| 58.6 to 60.5 | 1.2 | 9.3 | 23.9 | 38.0 | 56.3 | 11.6 |
| 60.5 to 62.3 | 1.1 | 7.8 | 21.1 | 33.4 | 48.6 | 11.1 |
| 62.3 to 64.1 | 1.4 | 6.4 | 17.1 | 26.6 | 39.4 | 8.8 |
| 64.1 to 66.0 | 0.8 | 3.4 | 9.1 | 15.0 | 21.7 | 5.6 |
| 66.0 to 67.8 | 0.6 | 2.4 | 6.2 | 10.5 | 16.1 | 3.7 |
| 67.8 to 69.6 | 0.8 | 2.9 | 8.1 | 12.1 | 18.3 | 4.3 |
| 69.6 to 71.5 | 0.2 | 0.8 | 2.0 | 2.8 | 4.2 | 0.9 |

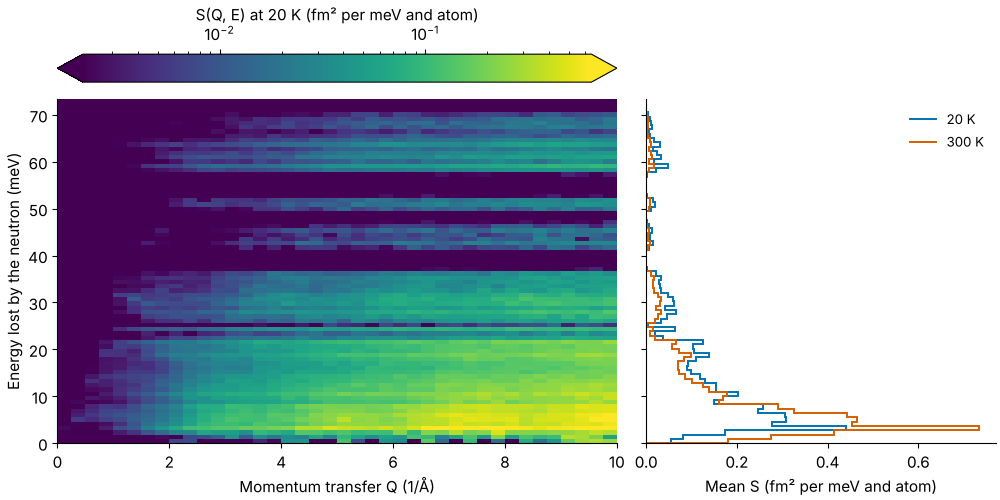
The coherent one-phonon scattering by a powder of S274 at 20 K (left, on a logarithmic scale), and its mean over Q from 2 to 10 1/Å at two temperatures (right). The speckle comes from sampling 100 vectors in each shell of Q.

These are the peaks of the mean spectrum at 20 K. A peak is a bin, 0.92 meV wide, that stands over three combined standard errors above the dip between it and any higher one. The search starts after the first bin that lies wholly above 0.1 THz, and at most the ten highest are listed.

| Energy (meV) | THz | S (fm² per meV and atom) | Standard error of S over ten batches of directions |
| --- | --- | --- | --- |
| 3.2 | 0.78 | 0.4408 | ±0.0059 |
| 5.0 | 1.22 | 0.3078 | ±0.0048 |
| 10.5 | 2.55 | 0.2028 | ±0.0042 |
| 18.8 | 4.54 | 0.1375 | ±0.0019 |
| 21.5 | 5.21 | 0.1255 | ±0.0018 |
| 24.3 | 5.87 | 0.0635 | ±0.0011 |
| 27.9 | 6.76 | 0.0655 | ±0.0013 |
| 29.8 | 7.20 | 0.0609 | ±0.0012 |
| 59.1 | 14.29 | 0.0471 | ±0.0006 |
| 60.9 | 14.73 | 0.0319 | ±0.0006 |

## Limits

As a test, six supercells were drawn from the harmonic phonons' own distribution of displacements, with zero-point motion. This is the rms force that the harmonic constants miss in them, as a share of the whole, at the first of 100, 300 and 600 K where it passes 40%. The test's supercell is smaller than the phonons', and has harmonic constants of its own. A large share need not shift an element's mean frequency much.

| T (K) | All atoms of S274 | F | K | Rb | Ag | Sn |
| --- | --- | --- | --- | --- | --- | --- |
| 300 | 52% | 55% | 74% | 42% | 44% | 47% |

The bars cover the sampling alone. Incoherent scattering, absorption, scattering by several phonons and the modes' widths are left out, as is which Q and E an instrument can reach. In S274 52% of the rms force at 300 K isn't harmonic, so its values at that temperature and above are rough. No separate long-range electric term is added to the phonons, so the splitting of longitudinal from transverse optical modes is missing at Γ and rough near it.
